# The melt: density, structure, diffusion, conductivity and viscosity: BaCaPb4Br2O5, polymorph F1

The nominal charges in BaCaPb4Br2O5 are Ba +2, Ca +2, Pb +2, Br -1 and O -2.

Classical molecular dynamics of the melt in a learned interatomic potential, with diffusion from mean squared displacements and viscosity from the Green–Kubo relation. A melt has no memory of a polymorph, so this holds for the composition. The box holds 312 atoms for 82 ps, so the melt cannot part into two liquids or lose a gas as a real one might, and diffusion in so small a box is somewhat too slow. The nuclei are classical, and the potential has no explicit electrons.

A box of 312 atoms was melted at 2200 K and drawn out into a cube. Copies were run at 1.05, 1.2 and 1.35 times 1460 K, from which a slab of polymorph F1 showed signs of melting beside its melt in the runs on the crystal. The melting point may lie well below that. Each settled for 12 ps and was measured for 20 ps at zero pressure, and then ran for 50 ps at its mean volume with a weak thermostat. The time step was 2 fs.

A run is left out if it swelled to over 2.5 times the volume of the crystal at rest, as when something boils off, or if its volume drifted steadily by over 6% from the first three tenths of the measured stretch to the last three. So is any run hotter than one that swelled.

| T (K) | Volume over the crystal's | Drift (%) | Kept |
| --- | --- | --- | --- |
| 1530 | 1.27 ± 0.02 | 2.7 | yes |
| 1750 | 1.30 ± 0.02 | -2.2 | yes |
| 1970 | 1.36 ± 0.01 | -1.0 | yes |

## Density and heat capacity

The enthalpy is measured from the crystal at rest, whose volume is 22.58 Å³ per atom. Errors are from five blocks, and are doubled, since a melt's blocks are correlated. The density is 1.66054 × 95.847/V, where 95.847 is the mean atomic mass.

| T set (K) | T found (K) | Enthalpy (meV/atom) | V (Å³/atom) | Density (g/cm³) |
| --- | --- | --- | --- | --- |
| 1530 | 1507 | 570.6 ± 5.8 | 28.57 ± 0.37 | 5.570 ± 0.072 |
| 1750 | 1707 | 649.4 ± 13.9 | 29.42 ± 0.37 | 5.410 ± 0.068 |
| 1970 | 1993 | 760.1 ± 19.3 | 30.71 ± 0.24 | 5.182 ± 0.041 |

A melt that is still settling, or boiling, shows a drift. These are successive tenths of each measured stretch, as the enthalpy and V.

| Tenth | 1530 K | 1750 K | 1970 K |
| --- | --- | --- | --- |
| 1 | 569.7, 28.25 | 673.1, 29.55 | 738.8, 30.55 |
| 2 | 568.1, 28.30 | 666.1, 29.65 | 733.4, 30.61 |
| 3 | 579.1, 28.27 | 660.4, 29.39 | 741.3, 31.06 |
| 4 | 576.4, 28.34 | 661.9, 30.55 | 766.7, 30.66 |
| 5 | 565.2, 28.31 | 646.2, 29.54 | 782.5, 31.11 |
| 6 | 561.9, 28.65 | 637.9, 29.50 | 780.7, 31.15 |
| 7 | 568.9, 28.46 | 659.7, 29.34 | 794.1, 30.68 |
| 8 | 585.2, 28.57 | 626.5, 28.71 | 773.6, 30.33 |
| 9 | 567.2, 29.12 | 635.7, 29.31 | 749.1, 30.29 |
| 10 | 564.4, 29.46 | 626.8, 28.66 | 741.1, 30.71 |

A straight line's slope is Σ (T − T̄) y / Σ (T − T̄)², with the temperatures found, and its error is from the points' errors or their scatter, whichever is larger. With y = ln V the expansion is 17.77/119331 = 149 ± 30 × 10⁻⁶/K, and with y the enthalpy the heat capacity is 46508/119331 = 0.3897 meV/K per atom, or 4.52 ± 0.50 k.

## Structure

g(r) is the density of one element's atoms at a distance r from another's, over their mean density. It was gathered in steps of 0.05 Å, and is printed in steps of 0.1 Å from the first that isn't empty.

At 1530 K:

| r (Å) | O–O | O–Ca | O–Br | O–Ba | O–Pb | Ca–Ca | Ca–Br | Ca–Ba | Ca–Pb | Br–Br | Br–Ba | Br–Pb | Ba–Ba | Ba–Pb | Pb–Pb |
| --- | --- | --- | --- | --- | --- | --- | --- | --- | --- | --- | --- | --- | --- | --- | --- |
| 1.75 | 0 | 0.01 | 0 | 0 | 0 | 0 | 0 | 0 | 0 | 0 | 0 | 0 | 0 | 0 | 0 |
| 1.85 | 0 | 0.04 | 0 | 0 | 0.08 | 0 | 0 | 0 | 0 | 0 | 0 | 0 | 0 | 0 | 0 |
| 1.95 | 0 | 0.66 | 0 | 0.01 | 1.19 | 0 | 0 | 0 | 0 | 0 | 0 | 0 | 0 | 0 | 0 |
| 2.05 | 0 | 3.23 | 0 | 0.03 | 4.69 | 0 | 0 | 0 | 0 | 0 | 0 | 0 | 0 | 0 | 0 |
| 2.15 | 0 | 6.61 | 0 | 0.32 | 7.10 | 0 | 0 | 0 | 0 | 0 | 0 | 0 | 0 | 0 | 0 |
| 2.25 | 0.01 | 7.96 | 0 | 1.14 | 6.47 | 0 | 0 | 0 | 0 | 0 | 0 | 0 | 0 | 0 | 0 |
| 2.35 | 0.02 | 7.26 | 0 | 2.39 | 4.45 | 0 | 0.04 | 0 | 0 | 0 | 0 | 0 | 0 | 0 | 0 |
| 2.45 | 0.13 | 5.10 | 0 | 3.35 | 2.73 | 0 | 0.12 | 0 | 0 | 0 | 0 | 0.02 | 0 | 0 | 0 |
| 2.55 | 0.38 | 3.71 | 0 | 3.86 | 1.73 | 0 | 0.47 | 0 | 0 | 0 | 0.01 | 0.11 | 0 | 0 | 0 |
| 2.65 | 0.85 | 2.33 | 0.02 | 3.61 | 1.12 | 0.03 | 1.37 | 0 | 0.01 | 0 | 0.04 | 0.29 | 0 | 0 | 0 |
| 2.75 | 1.41 | 1.57 | 0.04 | 2.81 | 0.78 | 0 | 2.30 | 0 | 0.03 | 0 | 0.24 | 0.55 | 0 | 0 | 0.01 |
| 2.85 | 1.94 | 1.03 | 0.10 | 2.17 | 0.60 | 0.07 | 2.73 | 0.01 | 0.11 | 0.01 | 0.98 | 0.73 | 0 | 0 | 0.05 |
| 2.95 | 2.39 | 0.76 | 0.19 | 1.56 | 0.55 | 0.34 | 2.45 | 0.02 | 0.33 | 0.04 | 2.13 | 1.08 | 0 | 0.01 | 0.14 |
| 3.05 | 2.58 | 0.58 | 0.29 | 1.18 | 0.48 | 0.78 | 2.38 | 0.02 | 0.72 | 0.12 | 3.28 | 1.20 | 0 | 0.02 | 0.34 |
| 3.15 | 2.63 | 0.51 | 0.52 | 0.84 | 0.43 | 1.01 | 2.02 | 0.11 | 1.38 | 0.24 | 4.02 | 1.27 | 0.02 | 0.14 | 0.67 |
| 3.25 | 2.45 | 0.46 | 0.71 | 0.66 | 0.43 | 1.53 | 1.56 | 0.29 | 1.94 | 0.41 | 4.41 | 1.33 | 0.02 | 0.29 | 1.11 |
| 3.35 | 2.16 | 0.35 | 0.88 | 0.54 | 0.47 | 2.16 | 1.20 | 0.51 | 2.39 | 0.59 | 3.85 | 1.36 | 0.07 | 0.55 | 1.69 |
| 3.45 | 1.91 | 0.43 | 1.12 | 0.43 | 0.46 | 1.95 | 0.98 | 0.96 | 2.83 | 0.86 | 3.27 | 1.40 | 0.03 | 0.99 | 1.96 |
| 3.55 | 1.61 | 0.43 | 1.22 | 0.43 | 0.50 | 2.06 | 0.86 | 1.15 | 2.93 | 1.04 | 2.89 | 1.33 | 0.25 | 1.39 | 2.09 |
| 3.65 | 1.37 | 0.42 | 1.32 | 0.35 | 0.53 | 2.31 | 0.73 | 1.42 | 2.88 | 1.19 | 2.25 | 1.20 | 0.62 | 1.68 | 2.18 |
| 3.75 | 1.19 | 0.53 | 1.31 | 0.35 | 0.59 | 2.44 | 0.62 | 1.97 | 2.52 | 1.41 | 1.71 | 1.18 | 0.64 | 1.86 | 2.09 |
| 3.85 | 1.03 | 0.50 | 1.37 | 0.36 | 0.61 | 1.94 | 0.64 | 1.95 | 2.39 | 1.47 | 1.56 | 1.12 | 0.68 | 2.02 | 2.09 |
| 3.95 | 1.01 | 0.58 | 1.33 | 0.34 | 0.68 | 1.59 | 0.48 | 1.92 | 2.23 | 1.51 | 1.33 | 1.08 | 0.93 | 2.18 | 1.95 |
| 4.05 | 0.82 | 0.66 | 1.27 | 0.39 | 0.77 | 1.26 | 0.51 | 2.03 | 2.08 | 1.51 | 1.08 | 1.11 | 1.25 | 1.93 | 1.76 |
| 4.15 | 0.82 | 0.67 | 1.24 | 0.37 | 0.81 | 1.05 | 0.54 | 1.91 | 1.74 | 1.56 | 0.94 | 0.95 | 1.43 | 1.86 | 1.55 |
| 4.25 | 0.75 | 0.76 | 1.11 | 0.42 | 0.86 | 1.00 | 0.46 | 1.61 | 1.53 | 1.53 | 0.88 | 0.88 | 1.47 | 1.82 | 1.37 |
| 4.35 | 0.77 | 0.86 | 1.06 | 0.47 | 0.93 | 1.01 | 0.49 | 1.65 | 1.21 | 1.44 | 0.72 | 0.88 | 1.27 | 1.60 | 1.17 |
| 4.45 | 0.75 | 0.93 | 1.08 | 0.57 | 1.00 | 0.77 | 0.53 | 1.40 | 1.04 | 1.42 | 0.76 | 0.80 | 1.29 | 1.37 | 1.03 |
| 4.55 | 0.76 | 1.00 | 0.98 | 0.58 | 1.08 | 0.67 | 0.45 | 1.21 | 0.92 | 1.32 | 0.76 | 0.84 | 1.18 | 1.29 | 0.88 |
| 4.65 | 0.75 | 1.07 | 0.97 | 0.67 | 1.12 | 0.65 | 0.53 | 1.03 | 0.74 | 1.33 | 0.65 | 0.82 | 1.31 | 1.11 | 0.83 |
| 4.75 | 0.74 | 1.11 | 0.94 | 0.75 | 1.21 | 0.53 | 0.50 | 1.00 | 0.66 | 1.21 | 0.59 | 0.83 | 1.10 | 0.95 | 0.72 |
| 4.85 | 0.78 | 1.14 | 0.93 | 0.84 | 1.27 | 0.44 | 0.59 | 0.91 | 0.57 | 1.22 | 0.66 | 0.81 | 1.08 | 0.84 | 0.68 |
| 4.95 | 0.76 | 1.23 | 0.95 | 0.95 | 1.29 | 0.36 | 0.59 | 0.74 | 0.57 | 1.08 | 0.62 | 0.86 | 0.96 | 0.82 | 0.64 |
| 5.05 | 0.77 | 1.32 | 0.98 | 1.05 | 1.30 | 0.32 | 0.67 | 0.72 | 0.56 | 1.06 | 0.72 | 0.86 | 0.93 | 0.74 | 0.66 |
| 5.15 | 0.82 | 1.28 | 1.01 | 1.06 | 1.28 | 0.39 | 0.70 | 0.71 | 0.60 | 0.99 | 0.69 | 0.90 | 1.00 | 0.64 | 0.64 |
| 5.25 | 0.81 | 1.21 | 1.03 | 1.18 | 1.25 | 0.34 | 0.74 | 0.66 | 0.54 | 0.94 | 0.64 | 0.91 | 0.86 | 0.69 | 0.64 |
| 5.35 | 0.83 | 1.20 | 1.03 | 1.17 | 1.20 | 0.45 | 0.83 | 0.63 | 0.57 | 0.90 | 0.65 | 0.98 | 0.87 | 0.67 | 0.65 |
| 5.45 | 0.90 | 1.10 | 1.11 | 1.26 | 1.17 | 0.41 | 0.97 | 0.70 | 0.63 | 0.93 | 0.74 | 0.99 | 0.79 | 0.66 | 0.66 |
| 5.55 | 0.91 | 1.06 | 1.09 | 1.21 | 1.14 | 0.43 | 1.01 | 0.66 | 0.61 | 0.99 | 0.72 | 1.03 | 0.94 | 0.69 | 0.70 |
| 5.65 | 0.96 | 1.01 | 1.12 | 1.17 | 1.08 | 0.47 | 1.08 | 0.72 | 0.75 | 0.94 | 0.73 | 1.02 | 0.85 | 0.72 | 0.79 |
| 5.75 | 0.96 | 0.94 | 1.10 | 1.18 | 1.06 | 0.63 | 1.12 | 0.71 | 0.74 | 1.00 | 0.82 | 1.04 | 0.88 | 0.75 | 0.78 |
| 5.85 | 0.96 | 0.91 | 1.10 | 1.12 | 1.04 | 0.55 | 1.18 | 0.78 | 0.83 | 1.01 | 0.96 | 1.03 | 0.92 | 0.76 | 0.84 |
| 5.95 | 1.04 | 0.89 | 1.08 | 1.11 | 0.99 | 0.63 | 1.23 | 0.80 | 0.88 | 1.00 | 0.94 | 1.05 | 0.92 | 0.80 | 0.90 |

At 1750 K:

| r (Å) | O–O | O–Ca | O–Br | O–Ba | O–Pb | Ca–Ca | Ca–Br | Ca–Ba | Ca–Pb | Br–Br | Br–Ba | Br–Pb | Ba–Ba | Ba–Pb | Pb–Pb |
| --- | --- | --- | --- | --- | --- | --- | --- | --- | --- | --- | --- | --- | --- | --- | --- |
| 1.85 | 0 | 0.09 | 0 | 0 | 0.12 | 0 | 0 | 0 | 0 | 0 | 0 | 0 | 0 | 0 | 0 |
| 1.95 | 0 | 1.05 | 0 | 0 | 1.55 | 0 | 0 | 0 | 0 | 0 | 0 | 0 | 0 | 0 | 0 |
| 2.05 | 0 | 3.60 | 0 | 0.04 | 4.74 | 0 | 0 | 0 | 0 | 0 | 0 | 0 | 0 | 0 | 0 |
| 2.15 | 0 | 6.48 | 0 | 0.31 | 7.00 | 0 | 0 | 0 | 0 | 0 | 0 | 0 | 0 | 0 | 0 |
| 2.25 | 0.01 | 7.92 | 0 | 1.25 | 6.15 | 0 | 0 | 0 | 0 | 0 | 0 | 0 | 0 | 0 | 0 |
| 2.35 | 0.05 | 7.35 | 0 | 2.64 | 4.24 | 0 | 0.01 | 0 | 0 | 0 | 0 | 0 | 0 | 0 | 0 |
| 2.45 | 0.16 | 5.12 | 0 | 3.78 | 2.70 | 0 | 0.16 | 0 | 0 | 0 | 0 | 0.03 | 0 | 0 | 0 |
| 2.55 | 0.40 | 3.77 | 0.01 | 3.90 | 1.71 | 0 | 0.48 | 0 | 0 | 0 | 0.01 | 0.14 | 0 | 0 | 0 |
| 2.65 | 0.90 | 2.54 | 0.01 | 3.63 | 1.18 | 0 | 1.30 | 0 | 0 | 0 | 0.03 | 0.36 | 0 | 0 | 0 |
| 2.75 | 1.32 | 1.72 | 0.04 | 2.67 | 0.81 | 0.11 | 1.93 | 0 | 0.05 | 0 | 0.29 | 0.68 | 0 | 0 | 0.01 |
| 2.85 | 1.83 | 1.21 | 0.11 | 2.15 | 0.67 | 0.27 | 2.26 | 0 | 0.11 | 0.03 | 1.02 | 0.90 | 0 | 0 | 0.07 |
| 2.95 | 2.26 | 0.83 | 0.22 | 1.52 | 0.54 | 0.35 | 2.27 | 0.02 | 0.32 | 0.05 | 2.06 | 1.19 | 0 | 0.01 | 0.21 |
| 3.05 | 2.47 | 0.73 | 0.34 | 1.20 | 0.49 | 1.04 | 1.96 | 0.01 | 0.82 | 0.12 | 3.39 | 1.29 | 0 | 0.04 | 0.37 |
| 3.15 | 2.59 | 0.56 | 0.49 | 0.88 | 0.47 | 1.62 | 1.93 | 0.09 | 1.38 | 0.35 | 3.71 | 1.32 | 0.02 | 0.12 | 0.76 |
| 3.25 | 2.35 | 0.46 | 0.74 | 0.77 | 0.47 | 2.55 | 1.34 | 0.33 | 1.92 | 0.33 | 3.86 | 1.33 | 0.04 | 0.31 | 1.19 |
| 3.35 | 2.13 | 0.47 | 0.90 | 0.63 | 0.45 | 3.23 | 1.27 | 0.54 | 2.31 | 0.67 | 3.65 | 1.37 | 0.09 | 0.62 | 1.62 |
| 3.45 | 1.87 | 0.44 | 1.04 | 0.49 | 0.46 | 3.17 | 1.04 | 0.81 | 2.66 | 0.76 | 3.09 | 1.39 | 0.24 | 0.99 | 1.85 |
| 3.55 | 1.63 | 0.47 | 1.17 | 0.48 | 0.48 | 2.98 | 0.93 | 1.14 | 2.68 | 0.99 | 2.81 | 1.28 | 0.45 | 1.33 | 2.04 |
| 3.65 | 1.43 | 0.52 | 1.33 | 0.45 | 0.53 | 3.00 | 0.71 | 1.35 | 2.68 | 1.16 | 2.14 | 1.22 | 0.67 | 1.64 | 2.12 |
| 3.75 | 1.27 | 0.55 | 1.29 | 0.39 | 0.55 | 2.78 | 0.61 | 1.43 | 2.52 | 1.35 | 1.84 | 1.18 | 0.96 | 1.73 | 2.11 |
| 3.85 | 1.09 | 0.58 | 1.35 | 0.39 | 0.59 | 2.48 | 0.66 | 1.81 | 2.35 | 1.43 | 1.55 | 1.09 | 1.20 | 1.86 | 1.98 |
| 3.95 | 1.01 | 0.66 | 1.29 | 0.37 | 0.64 | 2.52 | 0.58 | 1.64 | 2.07 | 1.36 | 1.36 | 0.99 | 1.33 | 1.98 | 1.83 |
| 4.05 | 0.91 | 0.63 | 1.33 | 0.40 | 0.73 | 1.91 | 0.61 | 1.58 | 1.93 | 1.40 | 1.06 | 0.99 | 1.81 | 1.88 | 1.76 |
| 4.15 | 0.87 | 0.69 | 1.24 | 0.41 | 0.78 | 1.66 | 0.57 | 1.62 | 1.61 | 1.48 | 1.05 | 0.94 | 1.91 | 1.82 | 1.53 |
| 4.25 | 0.80 | 0.74 | 1.20 | 0.44 | 0.85 | 1.47 | 0.53 | 1.41 | 1.40 | 1.44 | 0.91 | 0.88 | 2.06 | 1.58 | 1.35 |
| 4.35 | 0.78 | 0.91 | 1.09 | 0.47 | 0.93 | 1.41 | 0.49 | 1.45 | 1.26 | 1.45 | 0.72 | 0.90 | 1.80 | 1.58 | 1.20 |
| 4.45 | 0.79 | 0.96 | 1.06 | 0.55 | 1.00 | 1.21 | 0.55 | 1.31 | 1.09 | 1.29 | 0.69 | 0.83 | 1.65 | 1.40 | 1.05 |
| 4.55 | 0.79 | 1.00 | 1.02 | 0.61 | 1.09 | 0.61 | 0.60 | 1.07 | 0.94 | 1.32 | 0.65 | 0.79 | 1.76 | 1.31 | 0.96 |
| 4.65 | 0.77 | 1.10 | 1.00 | 0.69 | 1.14 | 0.86 | 0.60 | 0.91 | 0.84 | 1.28 | 0.73 | 0.81 | 1.66 | 1.12 | 0.85 |
| 4.75 | 0.79 | 1.10 | 1.00 | 0.74 | 1.22 | 0.66 | 0.66 | 0.87 | 0.69 | 1.22 | 0.69 | 0.86 | 1.29 | 0.94 | 0.79 |
| 4.85 | 0.77 | 1.21 | 0.97 | 0.81 | 1.26 | 0.53 | 0.69 | 0.73 | 0.70 | 1.20 | 0.70 | 0.82 | 1.45 | 0.90 | 0.75 |
| 4.95 | 0.77 | 1.25 | 1.02 | 0.89 | 1.26 | 0.46 | 0.71 | 0.70 | 0.65 | 1.11 | 0.70 | 0.85 | 1.15 | 0.75 | 0.70 |
| 5.05 | 0.77 | 1.23 | 0.98 | 0.97 | 1.28 | 0.48 | 0.75 | 0.66 | 0.58 | 1.01 | 0.69 | 0.86 | 1.20 | 0.76 | 0.72 |
| 5.15 | 0.80 | 1.27 | 0.98 | 1.01 | 1.25 | 0.51 | 0.83 | 0.63 | 0.60 | 1.11 | 0.68 | 0.91 | 1.03 | 0.69 | 0.68 |
| 5.25 | 0.82 | 1.26 | 1.03 | 1.09 | 1.25 | 0.55 | 0.86 | 0.58 | 0.61 | 0.95 | 0.73 | 0.93 | 1.05 | 0.71 | 0.68 |
| 5.35 | 0.85 | 1.18 | 1.07 | 1.12 | 1.24 | 0.58 | 0.94 | 0.51 | 0.65 | 1.06 | 0.80 | 0.95 | 1.05 | 0.67 | 0.70 |
| 5.45 | 0.88 | 1.14 | 1.08 | 1.11 | 1.20 | 0.52 | 1.02 | 0.59 | 0.64 | 1.01 | 0.73 | 0.97 | 1.00 | 0.68 | 0.70 |
| 5.55 | 0.91 | 1.10 | 1.07 | 1.11 | 1.16 | 0.54 | 1.06 | 0.51 | 0.71 | 0.97 | 0.80 | 1.00 | 1.01 | 0.68 | 0.74 |
| 5.65 | 0.89 | 1.05 | 1.09 | 1.12 | 1.09 | 0.55 | 1.07 | 0.64 | 0.72 | 0.99 | 0.88 | 1.01 | 0.79 | 0.70 | 0.78 |
| 5.75 | 0.95 | 0.94 | 1.07 | 1.05 | 1.09 | 0.62 | 1.16 | 0.64 | 0.77 | 1.02 | 0.91 | 1.07 | 0.82 | 0.71 | 0.80 |
| 5.85 | 0.97 | 0.92 | 1.05 | 1.08 | 1.03 | 0.62 | 1.21 | 0.67 | 0.82 | 0.98 | 0.97 | 1.02 | 1.00 | 0.74 | 0.82 |
| 5.95 | 1.02 | 0.89 | 1.03 | 1.01 | 1.01 | 0.64 | 1.18 | 0.66 | 0.92 | 0.99 | 1.06 | 0.99 | 0.85 | 0.73 | 0.88 |

At 1970 K:

| r (Å) | O–O | O–Ca | O–Br | O–Ba | O–Pb | Ca–Ca | Ca–Br | Ca–Ba | Ca–Pb | Br–Br | Br–Ba | Br–Pb | Ba–Ba | Ba–Pb | Pb–Pb |
| --- | --- | --- | --- | --- | --- | --- | --- | --- | --- | --- | --- | --- | --- | --- | --- |
| 1.75 | 0 | 0.01 | 0 | 0 | 0.01 | 0 | 0 | 0 | 0 | 0 | 0 | 0 | 0 | 0 | 0 |
| 1.85 | 0 | 0.19 | 0 | 0 | 0.26 | 0 | 0 | 0 | 0 | 0 | 0 | 0 | 0 | 0 | 0 |
| 1.95 | 0 | 1.36 | 0 | 0.01 | 1.97 | 0 | 0 | 0 | 0 | 0 | 0 | 0 | 0 | 0 | 0 |
| 2.05 | 0 | 3.95 | 0 | 0.11 | 5.17 | 0 | 0 | 0 | 0 | 0 | 0 | 0 | 0 | 0 | 0 |
| 2.15 | 0 | 6.76 | 0 | 0.59 | 6.80 | 0 | 0 | 0 | 0 | 0 | 0 | 0 | 0 | 0 | 0 |
| 2.25 | 0.02 | 7.71 | 0 | 1.55 | 5.71 | 0 | 0 | 0 | 0 | 0 | 0 | 0 | 0 | 0 | 0 |
| 2.35 | 0.06 | 6.80 | 0 | 2.62 | 4.05 | 0 | 0.05 | 0 | 0 | 0 | 0 | 0.01 | 0 | 0 | 0 |
| 2.45 | 0.21 | 5.05 | 0 | 3.54 | 2.72 | 0 | 0.25 | 0 | 0 | 0 | 0 | 0.06 | 0 | 0 | 0 |
| 2.55 | 0.47 | 3.67 | 0.01 | 3.70 | 1.77 | 0 | 0.63 | 0 | 0 | 0 | 0.01 | 0.17 | 0 | 0 | 0 |
| 2.65 | 0.82 | 2.51 | 0.02 | 3.39 | 1.19 | 0.03 | 1.17 | 0 | 0.01 | 0 | 0.08 | 0.42 | 0 | 0 | 0.01 |
| 2.75 | 1.36 | 1.69 | 0.07 | 2.72 | 0.95 | 0.03 | 1.97 | 0 | 0.06 | 0 | 0.47 | 0.78 | 0 | 0 | 0.02 |
| 2.85 | 1.81 | 1.23 | 0.14 | 2.03 | 0.73 | 0.29 | 2.35 | 0.01 | 0.20 | 0.07 | 1.22 | 1.00 | 0 | 0 | 0.10 |
| 2.95 | 2.09 | 0.88 | 0.23 | 1.55 | 0.63 | 0.51 | 2.28 | 0.06 | 0.45 | 0.09 | 2.19 | 1.20 | 0 | 0.02 | 0.25 |
| 3.05 | 2.32 | 0.85 | 0.39 | 1.24 | 0.55 | 1.11 | 1.93 | 0.07 | 0.81 | 0.18 | 3.17 | 1.26 | 0 | 0.07 | 0.51 |
| 3.15 | 2.37 | 0.57 | 0.53 | 0.97 | 0.52 | 1.36 | 1.71 | 0.17 | 1.39 | 0.25 | 3.57 | 1.37 | 0.04 | 0.17 | 0.81 |
| 3.25 | 2.19 | 0.57 | 0.72 | 0.77 | 0.51 | 2.24 | 1.32 | 0.33 | 2.01 | 0.65 | 3.91 | 1.27 | 0.10 | 0.42 | 1.25 |
| 3.35 | 2.07 | 0.53 | 0.88 | 0.65 | 0.49 | 2.55 | 1.27 | 0.63 | 2.22 | 0.64 | 3.64 | 1.23 | 0.13 | 0.78 | 1.59 |
| 3.45 | 1.90 | 0.51 | 0.96 | 0.51 | 0.50 | 2.95 | 1.01 | 0.93 | 2.41 | 0.80 | 3.15 | 1.24 | 0.32 | 1.00 | 1.84 |
| 3.55 | 1.67 | 0.49 | 1.10 | 0.48 | 0.52 | 3.01 | 0.92 | 1.18 | 2.43 | 1.10 | 2.59 | 1.23 | 0.30 | 1.28 | 1.91 |
| 3.65 | 1.53 | 0.50 | 1.27 | 0.45 | 0.56 | 3.11 | 0.68 | 1.47 | 2.53 | 1.15 | 2.20 | 1.09 | 0.65 | 1.58 | 2.08 |
| 3.75 | 1.32 | 0.52 | 1.25 | 0.44 | 0.59 | 2.85 | 0.69 | 1.59 | 2.46 | 1.32 | 1.84 | 1.07 | 0.78 | 1.78 | 1.95 |
| 3.85 | 1.18 | 0.60 | 1.28 | 0.37 | 0.64 | 2.56 | 0.63 | 1.86 | 2.14 | 1.36 | 1.58 | 1.00 | 1.09 | 1.93 | 1.93 |
| 3.95 | 1.10 | 0.61 | 1.28 | 0.43 | 0.66 | 2.61 | 0.53 | 1.81 | 2.18 | 1.50 | 1.15 | 1.00 | 1.17 | 1.83 | 1.74 |
| 4.05 | 1.02 | 0.65 | 1.26 | 0.41 | 0.72 | 2.00 | 0.47 | 1.80 | 1.95 | 1.44 | 1.11 | 0.98 | 1.28 | 1.81 | 1.74 |
| 4.15 | 0.98 | 0.76 | 1.19 | 0.42 | 0.82 | 1.88 | 0.52 | 1.71 | 1.70 | 1.46 | 0.97 | 0.88 | 1.65 | 1.74 | 1.47 |
| 4.25 | 0.88 | 0.85 | 1.11 | 0.46 | 0.86 | 1.32 | 0.59 | 1.64 | 1.56 | 1.42 | 0.98 | 0.84 | 1.44 | 1.68 | 1.43 |
| 4.35 | 0.86 | 0.88 | 1.06 | 0.49 | 0.92 | 1.38 | 0.58 | 1.73 | 1.24 | 1.42 | 0.93 | 0.85 | 1.51 | 1.52 | 1.22 |
| 4.45 | 0.80 | 1.01 | 1.00 | 0.55 | 0.98 | 1.24 | 0.56 | 1.40 | 1.09 | 1.37 | 0.77 | 0.87 | 1.40 | 1.37 | 1.09 |
| 4.55 | 0.82 | 1.01 | 0.98 | 0.62 | 1.04 | 1.14 | 0.57 | 1.22 | 0.96 | 1.38 | 0.70 | 0.84 | 1.24 | 1.22 | 0.98 |
| 4.65 | 0.83 | 1.07 | 0.97 | 0.67 | 1.13 | 0.83 | 0.55 | 1.16 | 0.85 | 1.30 | 0.68 | 0.87 | 1.34 | 1.08 | 0.94 |
| 4.75 | 0.80 | 1.19 | 0.99 | 0.71 | 1.17 | 0.80 | 0.59 | 0.99 | 0.80 | 1.33 | 0.68 | 0.84 | 1.15 | 0.97 | 0.88 |
| 4.85 | 0.81 | 1.30 | 0.96 | 0.81 | 1.25 | 0.72 | 0.68 | 0.84 | 0.70 | 1.12 | 0.76 | 0.88 | 1.05 | 0.92 | 0.76 |
| 4.95 | 0.83 | 1.29 | 1.01 | 0.92 | 1.26 | 0.67 | 0.62 | 0.90 | 0.67 | 1.10 | 0.79 | 0.87 | 1.19 | 0.79 | 0.74 |
| 5.05 | 0.84 | 1.26 | 1.00 | 0.99 | 1.28 | 0.63 | 0.69 | 0.73 | 0.64 | 0.98 | 0.76 | 0.86 | 1.06 | 0.77 | 0.72 |
| 5.15 | 0.84 | 1.35 | 0.98 | 1.06 | 1.28 | 0.58 | 0.74 | 0.68 | 0.63 | 1.01 | 0.78 | 0.94 | 1.04 | 0.72 | 0.73 |
| 5.25 | 0.85 | 1.28 | 1.01 | 1.05 | 1.26 | 0.60 | 0.77 | 0.67 | 0.61 | 1.05 | 0.77 | 0.92 | 0.94 | 0.73 | 0.73 |
| 5.35 | 0.85 | 1.23 | 1.02 | 1.11 | 1.24 | 0.52 | 0.89 | 0.60 | 0.61 | 1.06 | 0.75 | 0.93 | 0.94 | 0.69 | 0.74 |
| 5.45 | 0.89 | 1.20 | 0.99 | 1.10 | 1.18 | 0.61 | 0.86 | 0.67 | 0.65 | 1.02 | 0.79 | 0.99 | 0.93 | 0.71 | 0.76 |
| 5.55 | 0.90 | 1.15 | 1.08 | 1.08 | 1.16 | 0.61 | 0.96 | 0.63 | 0.74 | 1.02 | 0.86 | 1.02 | 0.89 | 0.71 | 0.79 |
| 5.65 | 0.95 | 1.06 | 1.04 | 1.09 | 1.12 | 0.63 | 1.03 | 0.59 | 0.76 | 1.04 | 0.88 | 1.01 | 0.80 | 0.74 | 0.79 |
| 5.75 | 0.93 | 1.03 | 1.02 | 1.10 | 1.11 | 0.67 | 1.08 | 0.67 | 0.80 | 1.03 | 0.91 | 1.01 | 1.02 | 0.72 | 0.82 |
| 5.85 | 0.99 | 1.03 | 0.99 | 1.07 | 1.03 | 0.81 | 1.09 | 0.58 | 0.85 | 1.05 | 0.97 | 1.04 | 0.91 | 0.83 | 0.84 |
| 5.95 | 1.00 | 0.97 | 1.00 | 1.04 | 1.03 | 0.69 | 1.21 | 0.72 | 0.87 | 0.99 | 1.00 | 1.04 | 0.99 | 0.79 | 0.90 |

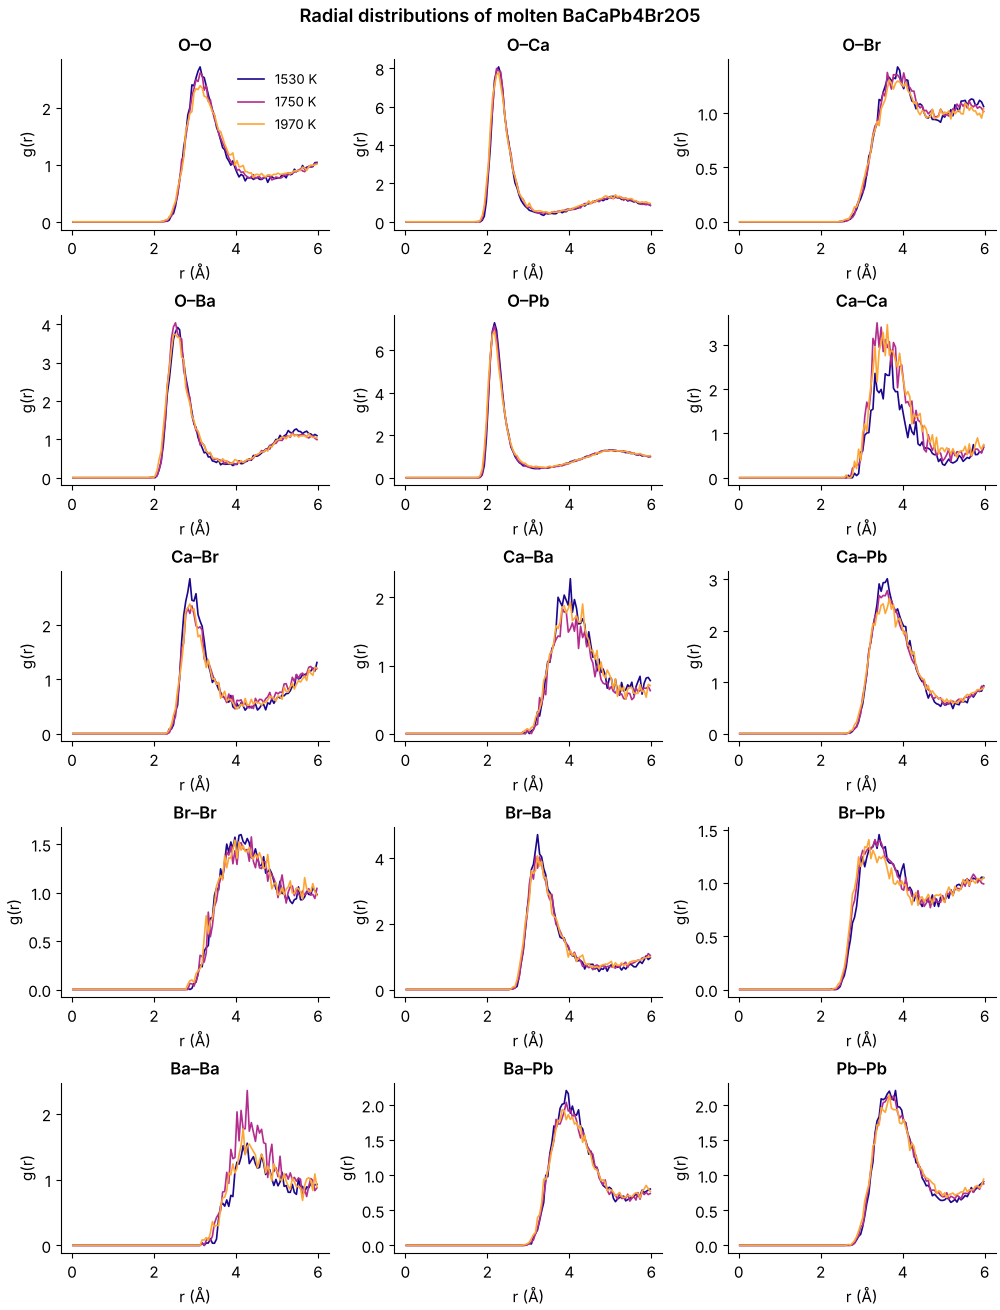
The radial distribution of each pair of elements in molten BaCaPb4Br2O5, at 1530, 1750 and 1970 K.

The number of neighbours is the integral of 4πr²ρ g(r) out to the minimum after the first peak, on the finer steps. A peak under 0.8 doesn't count, and a pair is left out unless g(r), smoothed, then falls to under 1 and under 0.6 of the peak within the range gathered.

| T (K) | Pair | Peak (Å) | Height | Minimum (Å) | Of the second round the first | Of the first round the second |
| --- | --- | --- | --- | --- | --- | --- |
| 1530 | O–O | 3.12 | 2.7 | 4.80 | 6.52 | 6.52 |
| 1750 | O–O | 3.12 | 2.6 | 4.95 | 6.84 | 6.84 |
| 1970 | O–O | 3.12 | 2.4 | 4.75 | 6.10 | 6.10 |
| 1530 | O–Ca | 2.27 | 8.1 | 3.40 | 0.83 | 4.13 |
| 1750 | O–Ca | 2.23 | 8.0 | 3.50 | 0.86 | 4.28 |
| 1970 | O–Ca | 2.27 | 7.8 | 3.55 | 0.84 | 4.20 |
| 1530 | O–Ba | 2.58 | 3.9 | 3.95 | 0.69 | 3.45 |
| 1750 | O–Ba | 2.53 | 4.0 | 4.00 | 0.71 | 3.57 |
| 1970 | O–Ba | 2.53 | 3.7 | 3.90 | 0.67 | 3.33 |
| 1530 | O–Pb | 2.18 | 7.3 | 3.20 | 2.36 | 2.95 |
| 1750 | O–Pb | 2.18 | 7.1 | 3.40 | 2.42 | 3.02 |
| 1970 | O–Pb | 2.18 | 6.9 | 3.40 | 2.38 | 2.97 |
| 1530 | Ca–Ca | 3.73 | 2.9 | 5.05 | 1.30 | 1.30 |
| 1750 | Ca–Ca | 3.38 | 3.5 | 5.00 | 1.75 | 1.75 |
| 1970 | Ca–Ca | 3.62 | 3.4 | 5.35 | 1.90 | 1.90 |
| 1530 | Ca–Br | 2.88 | 2.8 | 4.30 | 1.56 | 0.78 |
| 1750 | Ca–Br | 2.93 | 2.3 | 4.35 | 1.49 | 0.74 |
| 1970 | Ca–Br | 2.88 | 2.4 | 4.05 | 1.22 | 0.61 |
| 1530 | Ca–Ba | 4.03 | 2.3 | 5.25 | 1.52 | 1.52 |
| 1750 | Ca–Ba | 3.83 | 1.8 | 5.35 | 1.35 | 1.35 |
| 1970 | Ca–Ba | 4.03 | 1.9 | 5.40 | 1.49 | 1.49 |
| 1530 | Ca–Pb | 3.62 | 3.0 | 5.25 | 7.25 | 1.81 |
| 1750 | Ca–Pb | 3.62 | 2.8 | 5.10 | 6.65 | 1.66 |
| 1970 | Ca–Pb | 3.68 | 2.6 | 5.30 | 6.80 | 1.70 |
| 1530 | Br–Br | 4.12 | 1.6 | 5.40 | 3.36 | 3.36 |
| 1530 | Br–Ba | 3.23 | 4.7 | 4.75 | 1.61 | 3.23 |
| 1750 | Br–Ba | 3.18 | 4.1 | 4.60 | 1.45 | 2.91 |
| 1970 | Br–Ba | 3.23 | 4.1 | 4.65 | 1.43 | 2.86 |
| 1530 | Br–Pb | 3.43 | 1.5 | 4.50 | 3.49 | 1.74 |
| 1750 | Br–Pb | 3.33 | 1.4 | 4.55 | 3.52 | 1.76 |
| 1530 | Ba–Ba | 4.28 | 1.6 | 5.40 | 1.33 | 1.33 |
| 1750 | Ba–Ba | 4.28 | 2.4 | 5.70 | 1.99 | 1.99 |
| 1970 | Ba–Ba | 4.17 | 1.8 | 5.65 | 1.59 | 1.59 |
| 1530 | Ba–Pb | 3.93 | 2.2 | 5.20 | 6.15 | 1.54 |
| 1750 | Ba–Pb | 3.93 | 2.0 | 5.55 | 6.73 | 1.68 |
| 1970 | Ba–Pb | 3.83 | 1.9 | 5.40 | 6.07 | 1.52 |
| 1530 | Pb–Pb | 3.68 | 2.2 | 5.25 | 6.25 | 6.25 |
| 1750 | Pb–Pb | 3.78 | 2.1 | 5.25 | 6.15 | 6.15 |
| 1970 | Pb–Pb | 3.68 | 2.1 | 5.10 | 5.57 | 5.57 |

## Diffusion

The mean squared displacement of O, in Å²:

| Time (ps) | 1530 K | 1750 K | 1970 K |
| --- | --- | --- | --- |
| 0.1 | 0.47 | 0.54 | 0.68 |
| 0.2 | 0.73 | 0.87 | 1.11 |
| 0.3 | 1.01 | 1.22 | 1.58 |
| 0.4 | 1.26 | 1.55 | 2.03 |
| 0.7 | 1.91 | 2.47 | 3.31 |
| 1.2 | 2.81 | 3.87 | 5.36 |
| 1.9 | 3.97 | 5.64 | 8.16 |
| 3.1 | 5.91 | 8.53 | 12.87 |
| 5.0 | 8.94 | 13.27 | 20.08 |
| 7.5 | 12.86 | 19.48 | 29.09 |
| 10.0 | 17.18 | 25.51 | 38.26 |
| 12.5 | 21.09 | 31.46 | 46.96 |
| 15.0 | 25.43 | 37.32 | 56.71 |
| 17.5 | 29.47 | 43.19 | 66.06 |
| 20.0 | 33.02 | 48.84 | 75.38 |

The mean squared displacement of Ca, in Å²:

| Time (ps) | 1530 K | 1750 K | 1970 K |
| --- | --- | --- | --- |
| 0.1 | 0.37 | 0.42 | 0.51 |
| 0.2 | 0.55 | 0.65 | 0.80 |
| 0.3 | 0.76 | 0.90 | 1.13 |
| 0.4 | 0.94 | 1.14 | 1.44 |
| 0.7 | 1.44 | 1.79 | 2.35 |
| 1.2 | 2.10 | 2.79 | 3.85 |
| 1.9 | 2.89 | 4.08 | 5.87 |
| 3.1 | 4.24 | 6.15 | 9.11 |
| 5.0 | 6.63 | 9.54 | 13.96 |
| 7.5 | 9.96 | 14.26 | 20.77 |
| 10.0 | 13.01 | 19.07 | 27.96 |
| 12.5 | 16.34 | 23.78 | 35.13 |
| 15.0 | 19.52 | 27.59 | 43.09 |
| 17.5 | 23.50 | 31.75 | 50.88 |
| 20.0 | 26.22 | 35.45 | 60.13 |

The mean squared displacement of Br, in Å²:

| Time (ps) | 1530 K | 1750 K | 1970 K |
| --- | --- | --- | --- |
| 0.1 | 0.41 | 0.45 | 0.52 |
| 0.2 | 1.11 | 1.26 | 1.51 |
| 0.3 | 1.71 | 1.98 | 2.44 |
| 0.4 | 2.19 | 2.60 | 3.30 |
| 0.7 | 3.40 | 4.17 | 5.57 |
| 1.2 | 5.09 | 6.51 | 9.04 |
| 1.9 | 7.27 | 9.49 | 13.74 |
| 3.1 | 11.03 | 14.29 | 21.66 |
| 5.0 | 16.92 | 21.51 | 34.01 |
| 7.5 | 24.66 | 29.45 | 49.60 |
| 10.0 | 32.40 | 36.99 | 64.91 |
| 12.5 | 40.33 | 44.82 | 80.44 |
| 15.0 | 47.52 | 52.68 | 96.89 |
| 17.5 | 55.39 | 59.41 | 113.71 |
| 20.0 | 61.34 | 66.32 | 128.82 |

The mean squared displacement of Ba, in Å²:

| Time (ps) | 1530 K | 1750 K | 1970 K |
| --- | --- | --- | --- |
| 0.1 | 0.23 | 0.25 | 0.30 |
| 0.2 | 0.58 | 0.64 | 0.79 |
| 0.3 | 0.84 | 0.95 | 1.21 |
| 0.4 | 1.07 | 1.23 | 1.60 |
| 0.7 | 1.64 | 2.00 | 2.69 |
| 1.2 | 2.42 | 3.16 | 4.40 |
| 1.9 | 3.37 | 4.60 | 6.76 |
| 3.1 | 5.03 | 7.04 | 10.65 |
| 5.0 | 7.74 | 10.66 | 16.90 |
| 7.5 | 11.56 | 15.46 | 24.21 |
| 10.0 | 15.60 | 20.54 | 30.11 |
| 12.5 | 19.46 | 25.88 | 36.81 |
| 15.0 | 23.66 | 31.32 | 43.29 |
| 17.5 | 27.29 | 35.98 | 50.90 |
| 20.0 | 29.48 | 40.33 | 58.93 |

The mean squared displacement of Pb, in Å²:

| Time (ps) | 1530 K | 1750 K | 1970 K |
| --- | --- | --- | --- |
| 0.1 | 0.15 | 0.17 | 0.20 |
| 0.2 | 0.45 | 0.50 | 0.60 |
| 0.3 | 0.71 | 0.83 | 1.01 |
| 0.4 | 0.95 | 1.13 | 1.40 |
| 0.7 | 1.51 | 1.94 | 2.50 |
| 1.2 | 2.25 | 3.14 | 4.21 |
| 1.9 | 3.17 | 4.66 | 6.58 |
| 3.1 | 4.66 | 7.19 | 10.51 |
| 5.0 | 6.93 | 11.24 | 16.55 |
| 7.5 | 10.23 | 16.33 | 24.46 |
| 10.0 | 13.83 | 21.36 | 32.34 |
| 12.5 | 17.33 | 26.50 | 40.40 |
| 15.0 | 21.04 | 31.66 | 48.76 |
| 17.5 | 24.42 | 36.98 | 56.54 |
| 20.0 | 27.31 | 42.33 | 64.75 |

D is a sixth of the slope between a tenth and four tenths of the run, with an error from resampling the atoms. The table has it in 10⁻⁵ cm²/s, which is a tenth of an Å²/ps.

| Element | 1530 K | 1750 K | 1970 K |
| --- | --- | --- | --- |
| O | 2.71 ± 0.16 | 3.95 ± 0.24 | 6.15 ± 0.37 |
| Ca | 2.20 ± 0.34 | 2.89 ± 0.32 | 5.09 ± 0.87 |
| Br | 5.00 ± 0.51 | 5.00 ± 0.44 | 10.59 ± 1.06 |
| Ba | 2.49 ± 0.33 | 3.35 ± 0.39 | 4.59 ± 0.58 |
| Pb | 2.30 ± 0.19 | 3.45 ± 0.27 | 5.36 ± 0.40 |

## Ionic conductivity

If the ions moved independently with their nominal charges, σ would be Σ N q² D / (V kT), which is 16.02 S/cm when q is in e, D in Å²/ps, V in Å³ and kT in eV. At 1530 K that is 16.02 × (120 × 2² × 0.2707 + 24 × 2² × 0.2199 + 48 × 1² × 0.4997 + 24 × 2² × 0.2494 + 96 × 2² × 0.2303)/(8914 × 0.1318) = 3.92 S/cm. Ions that are bound in a complex move together and carry less. So the second value uses the growth of the squared total dipole, Σ q r, between 1 and 3 ps, in the place of 6 t Σ N q² D. Its error is from five blocks.

| T (K) | Independent (S/cm) | Dipole's growth over 6 t V (e²/Å ps) | Together (S/cm) |
| --- | --- | --- | --- |
| 1530 | 3.92 ± 0.16 | 1.28e-2 ± 2.92e-3 | 1.56 ± 0.35 |
| 1750 | 4.70 ± 0.19 | 2.94e-2 ± 6.53e-3 | 3.12 ± 0.69 |
| 1970 | 6.35 ± 0.26 | 3.81e-2 ± 5.23e-3 | 3.59 ± 0.49 |

## Viscosity

The viscosity is V/kT times the integral of a shear stress's correlation with itself. Five independent shear stresses were followed, each in two halves of the run, and the error is the standard error of those ten. The table has the integral in mPa s against its upper limit.

| Limit (ps) | 1530 K | 1750 K | 1970 K |
| --- | --- | --- | --- |
| 0.2 | 1.43 ± 0.10 | 1.26 ± 0.08 | 1.12 ± 0.03 |
| 0.4 | 1.62 ± 0.19 | 1.41 ± 0.13 | 1.22 ± 0.04 |
| 0.6 | 1.88 ± 0.24 | 1.64 ± 0.18 | 1.32 ± 0.08 |
| 0.8 | 2.12 ± 0.29 | 1.82 ± 0.22 | 1.32 ± 0.13 |
| 1.0 | 2.30 ± 0.38 | 1.94 ± 0.25 | 1.30 ± 0.15 |
| 1.2 | 2.33 ± 0.44 | 2.02 ± 0.30 | 1.33 ± 0.16 |
| 1.4 | 2.44 ± 0.45 | 2.15 ± 0.32 | 1.33 ± 0.15 |
| 1.6 | 2.47 ± 0.51 | 2.19 ± 0.38 | 1.40 ± 0.14 |
| 1.8 | 2.56 ± 0.58 | 2.24 ± 0.40 | 1.41 ± 0.14 |
| 2.0 | 2.61 ± 0.63 | 2.34 ± 0.40 | 1.45 ± 0.17 |
| 2.2 | 2.79 ± 0.67 | 2.39 ± 0.43 | 1.49 ± 0.21 |
| 2.4 | 2.93 ± 0.72 | 2.45 ± 0.47 | 1.55 ± 0.25 |
| 2.6 | 2.88 ± 0.78 | 2.49 ± 0.53 | 1.59 ± 0.26 |
| 2.8 | 2.98 ± 0.81 | 2.57 ± 0.54 | 1.57 ± 0.26 |
| 3.0 | 3.15 ± 0.85 | 2.60 ± 0.57 | 1.57 ± 0.27 |
| 3.2 | 3.23 ± 0.87 | 2.68 ± 0.61 | 1.56 ± 0.30 |
| 3.4 | 3.27 ± 0.94 | 2.65 ± 0.61 | 1.61 ± 0.31 |
| 3.6 | 3.29 ± 0.98 | 2.69 ± 0.64 | 1.62 ± 0.32 |
| 3.8 | 3.35 ± 1.04 | 2.76 ± 0.66 | 1.60 ± 0.33 |
| 4.0 | 3.42 ± 1.11 | 2.77 ± 0.70 | 1.62 ± 0.33 |

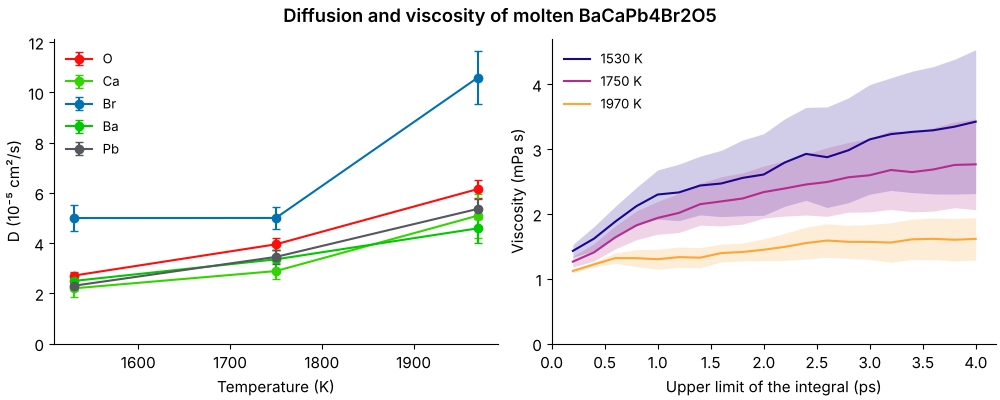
Each element's diffusion coefficient in molten BaCaPb4Br2O5 against temperature (left), and the Green–Kubo integral of its shear stress with its standard error (right). Its noise grows with the limit, so a viscosity is read from the first stretch that rises by under 15%, if there is one, and leaves out any later drift.

Noise grows with the limit, so the value taken is the mean over the first stretch, from 0.6, 1, 1.4 or 2 ps to twice that, in which the integral rises by under 15%. Half that stretch's change is added to its error in quadrature. Failing such a stretch the last is used, and gives only a lower limit if the rise is larger than the error. At 1530 K it is 2.45 ± 0.52 mPa s, from 1 to 2 ps. At 1750 K it is 2.58 ± 0.60 mPa s, from 2 to 4 ps. At 1970 K it is 1.32 ± 0.13 mPa s, from 0.6 to 1.2 ps.
